# The vibrations of Fe3Si4Se12F

The nominal charges in Fe3Si4Se12F are Fe +3, Si +4, Se -2 and F -1. These are the harmonic vibrations of its low states, in a learned interatomic potential.

## S1, at 0.0 meV/atom

Harmonic phonons, in a supercell of 80 atoms: the mean frequency is 6.12 THz and the highest 27.15 THz.
At Γ, in THz: 0.00 0.00 0.00 0.40 0.47 0.71 0.78 0.80 0.93 1.16 1.20 1.35 1.47 1.61 1.83 2.03 2.14 2.31 2.77 2.83 2.88 3.15 3.37 3.38 3.42 3.62 4.00 4.04 4.09 4.20 4.80 4.87 5.12 5.16 5.96 6.01 6.13 6.24 6.36 6.60 6.64 6.87 6.95 7.14 7.39 7.51 8.54 8.78 10.73 10.97 11.00 11.05 11.36 12.47 14.31 14.43 14.97 15.38 16.04 27.15
This small supercell only interpolates most wave vectors, so imaginary modes in it are weak evidence of instability. They came out at q = (0, 0.5, 0.5), 0.81i THz; q = (0, 0.5, 0), 0.79i THz; q = (0, 0.333, -0.333), 0.66i THz; q = (0, 0.333, 0), 0.64i THz.
On the mesh, 0.3% of the modes came out below 0.3i THz. Imaginary modes count as real in what follows.
The zero-point energy is 37.9 meV/atom. The vibrational free energy is -19.5 meV/atom at 300 K and -326.9 at 900 K, with entropies of 4.11 and 7.26 k per atom.

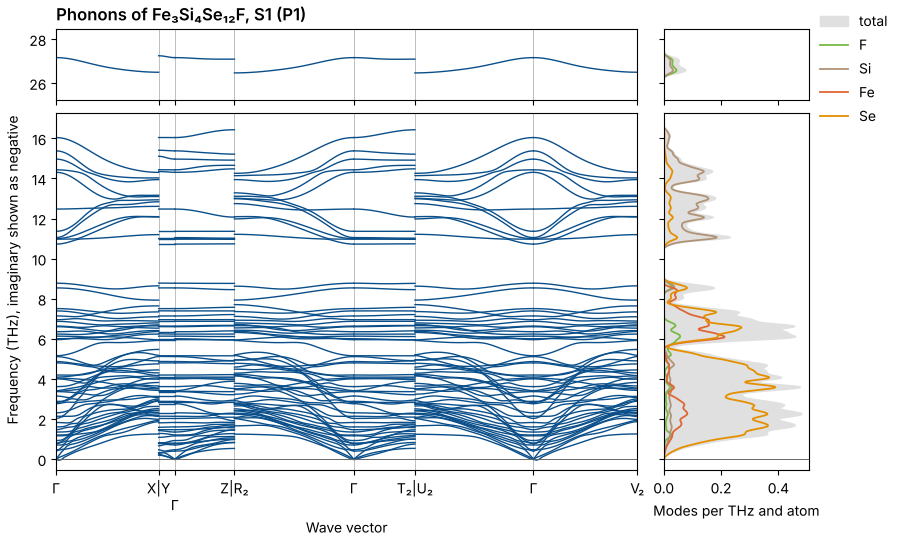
The phonon dispersion of S1, the lowest state, and its density of states by element, from finite displacements in a supercell of 960 atoms in the learned potential, with no splitting of longitudinal and transverse optical modes at Γ (the frequency axis is broken). No branch is imaginary by more than 0.1i THz. The search's smaller supercell had given 0.81i THz at q = (0, 0.5, 0.5), which this one doesn't bear out. The top tenth of the frequency range, which ends near 27.2 THz, is 58% F and 42% Si by kinetic energy, and the lowest 15% of the modes are 79% Se.

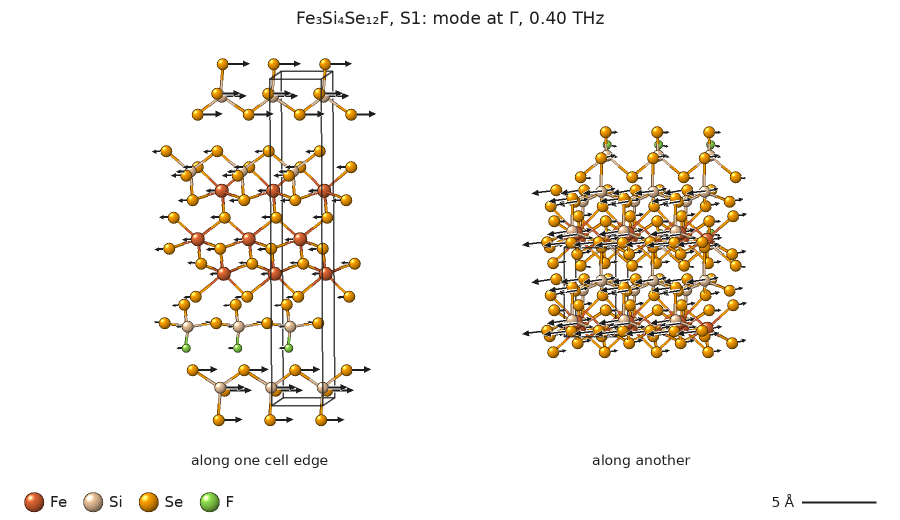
The lowest optical mode at Γ, in S1: 0.40 THz (13 cm⁻¹). By kinetic energy it is 81% Se and 12% Si. The arrows give the atoms' displacements, much enlarged and seen along two edges of the cell. Those under 15% of the largest are left out.

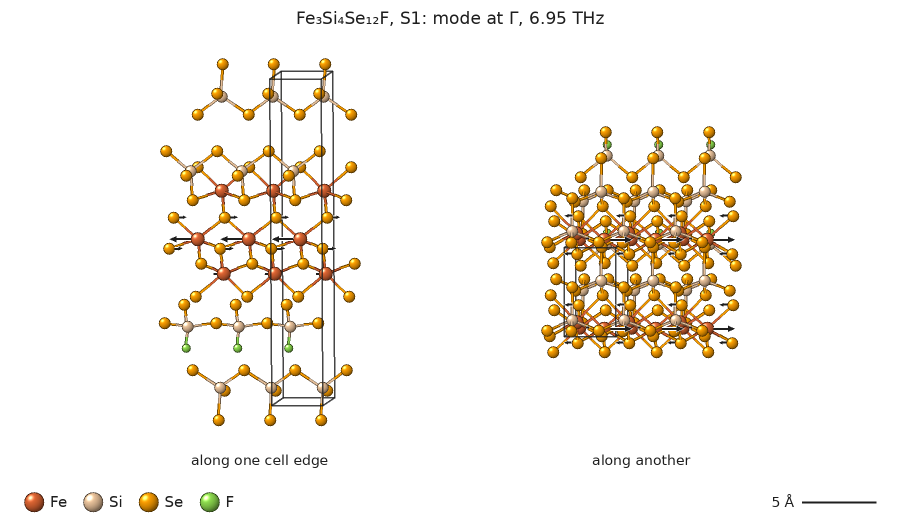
The mode at Γ in which Fe carries most of the motion, in S1: 6.95 THz (232 cm⁻¹). By kinetic energy it is 72% Fe and 28% Se. The arrows give the atoms' displacements, much enlarged and seen along two edges of the cell. Those under 15% of the largest are left out.

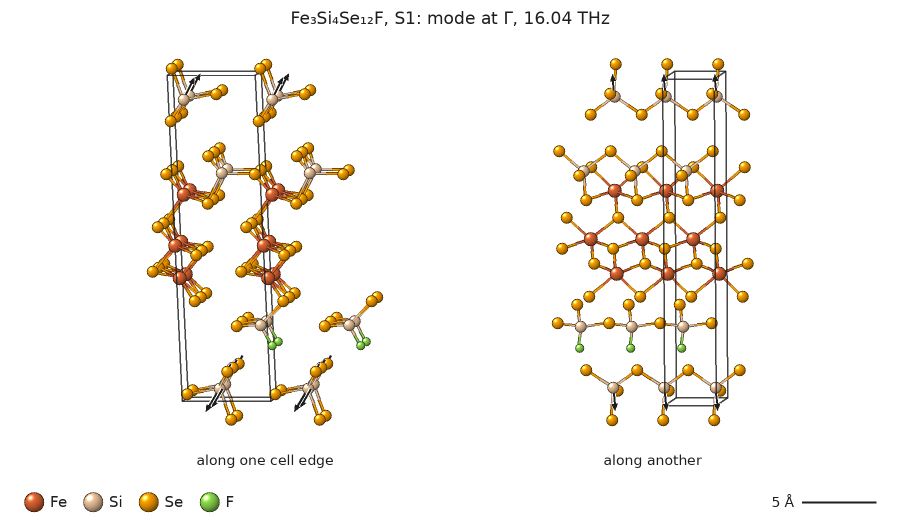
The mode at Γ in which Si carries most of the motion, in S1: 16.04 THz (535 cm⁻¹). By kinetic energy it is 87% Si and 13% Se. The arrows give the atoms' displacements, much enlarged and seen along two edges of the cell. Those under 15% of the largest are left out.

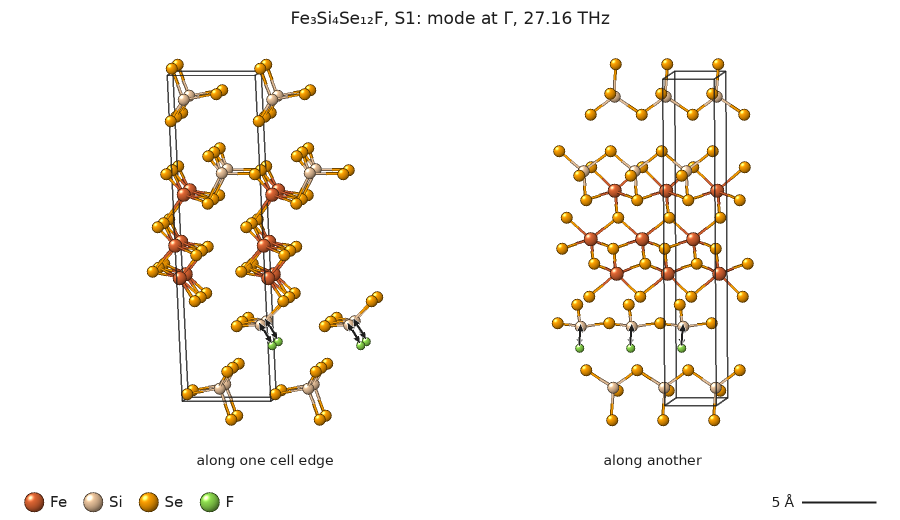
The highest mode at Γ, in S1: 27.16 THz (906 cm⁻¹). By kinetic energy it is 57% F and 43% Si. The arrows give the atoms' displacements, much enlarged and seen along two edges of the cell. Those under 15% of the largest are left out.

## S2, at +1.1 meV/atom

Harmonic phonons, in a supercell of 120 atoms: the mean frequency is 6.13 THz and the highest 27.16 THz.
At the few wave vectors tested for instability, no mode lies below 0.3i THz.
The zero-point energy is 38.0 meV/atom. The vibrational free energy is -19.2 meV/atom at 300 K and -326.0 at 900 K, with entropies of 4.10 and 7.25 k per atom.

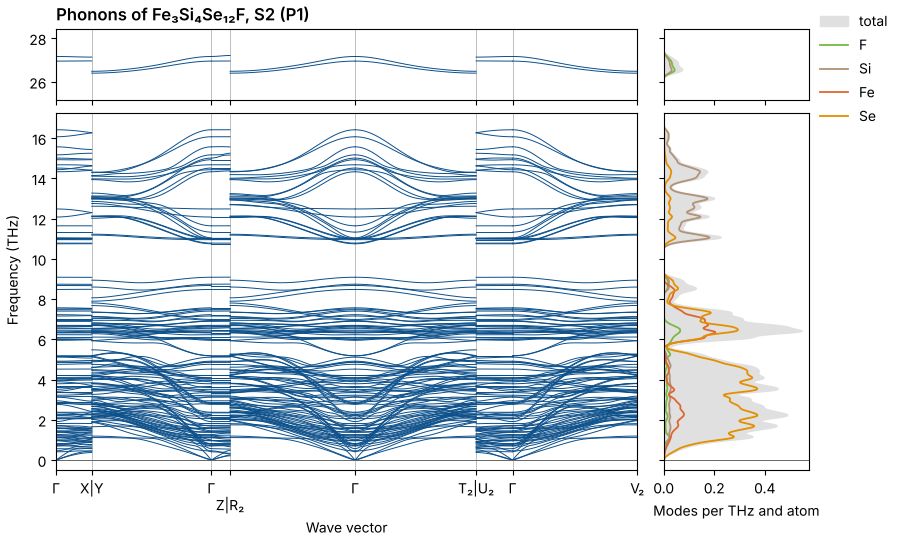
The phonon dispersion of S2, at +1.1 meV/atom, and its density of states by element, from finite displacements in a supercell of 960 atoms in the learned potential, with no splitting of longitudinal and transverse optical modes at Γ (the frequency axis is broken). No branch is imaginary. The top tenth of the frequency range, which ends near 27.2 THz, is 57% F and 42% Si by kinetic energy, and the lowest 15% of the modes are 79% Se.

## S3, at +1.4 meV/atom

Harmonic phonons, in a supercell of 80 atoms: the mean frequency is 6.11 THz and the highest 27.11 THz.
At Γ, in THz: 0.00 0.00 0.00 0.29 0.47 0.62 0.76 0.83 0.87 1.11 1.22 1.31 1.49 1.59 1.86 2.03 2.13 2.35 2.77 2.84 2.87 3.15 3.37 3.38 3.42 3.61 3.99 4.03 4.10 4.20 4.80 4.87 5.13 5.24 5.91 6.01 6.11 6.14 6.35 6.60 6.64 6.84 6.95 7.14 7.38 7.50 8.53 8.82 10.71 10.98 10.99 11.02 11.32 12.48 14.30 14.42 15.01 15.36 16.02 27.11
This small supercell only interpolates most wave vectors, so imaginary modes in it are weak evidence of instability. They came out at q = (0, 0.5, 0), 0.51i THz; q = (0, 0.5, 0.5), 0.51i THz; q = (0, 0.333, 0), 0.45i THz; q = (0, 0.333, -0.333), 0.43i THz.
On the mesh, 0.1% of the modes came out below 0.3i THz. Imaginary modes count as real in what follows.
The zero-point energy is 37.9 meV/atom. The vibrational free energy is -19.8 meV/atom at 300 K and -327.5 at 900 K, with entropies of 4.12 and 7.27 k per atom.

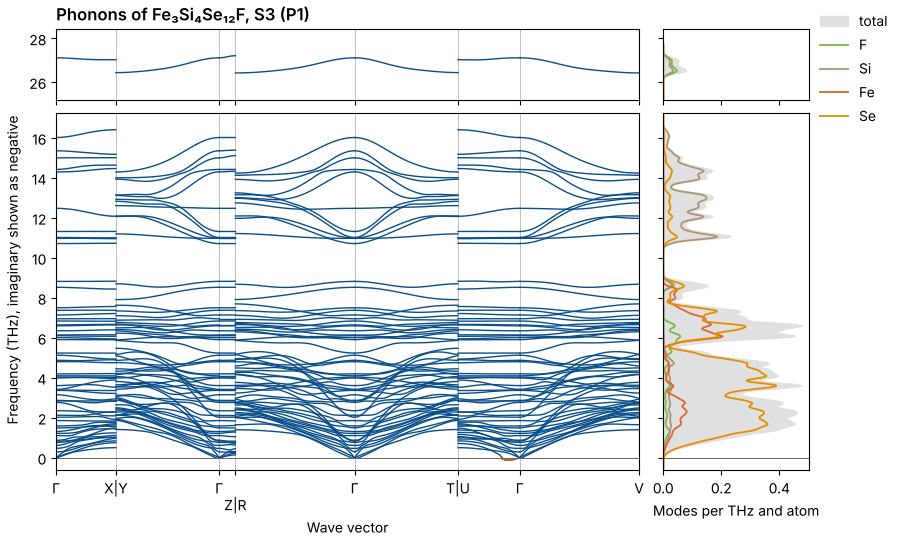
The phonon dispersion of S3, at +1.4 meV/atom, and its density of states by element, from finite displacements in a supercell of 960 atoms in the learned potential, with no splitting of longitudinal and transverse optical modes at Γ (the frequency axis is broken). A branch dips to 0.13i THz, but only where it is interpolated: at the wave vectors that the supercell holds, none is imaginary. The search's smaller supercell had given 0.51i THz at q = (0, 0.5, 0), which this one doesn't bear out. The top tenth of the frequency range, which ends near 27.2 THz, is 57% F and 43% Si by kinetic energy, and the lowest 15% of the modes are 78% Se.
